# The melt: density, structure, diffusion, conductivity and viscosity: SrCoCu3O4, polymorph S60

The nominal charges in SrCoCu3O4 are Sr +2, Co +3, Cu +1 and O -2.

Classical molecular dynamics of the melt in a learned interatomic potential, with diffusion from mean squared displacements and viscosity from the Green–Kubo relation. A melt has no memory of a polymorph, so this holds for the composition. The box holds 288 atoms for 82 ps, so the melt cannot part into two liquids or lose a gas as a real one might, and diffusion in so small a box is somewhat too slow. The nuclei are classical, and the potential has no explicit electrons.

A box of 288 atoms was melted at 1680 K and drawn out into a cube. Copies were run at 1.05, 1.2 and 1.35 times 1170 K, from which a slab of polymorph S60 showed signs of melting beside its melt in the runs on the crystal. The melting point may lie well below that. Each settled for 12 ps and was measured for 20 ps at zero pressure, and then ran for 50 ps at its mean volume with a weak thermostat. The time step was 2 fs.

A run is left out if it swelled to over 2.5 times the volume of the crystal at rest, as when something boils off, or if its volume drifted steadily by over 6% from the first three tenths of the measured stretch to the last three. So is any run hotter than one that swelled.

| T (K) | Volume over the crystal's | Drift (%) | Kept |
| --- | --- | --- | --- |
| 1230 | 1.07 ± 0.01 | 0.5 | yes |
| 1400 | 1.08 ± 0.02 | 2.2 | yes |
| 1580 | 1.08 ± 0.01 | -1.2 | yes |

## Density and heat capacity

The enthalpy is measured from the crystal at rest, whose volume is 14.08 Å³ per atom. Errors are from five blocks, and are doubled, since a melt's blocks are correlated. The density is 1.66054 × 44.576/V, where 44.576 is the mean atomic mass.

| T set (K) | T found (K) | Enthalpy (meV/atom) | V (Å³/atom) | Density (g/cm³) |
| --- | --- | --- | --- | --- |
| 1230 | 1238 | 444.1 ± 6.5 | 15.10 ± 0.11 | 4.901 ± 0.036 |
| 1400 | 1403 | 502.7 ± 12.0 | 15.16 ± 0.21 | 4.882 ± 0.069 |
| 1580 | 1550 | 561.1 ± 14.8 | 15.13 ± 0.10 | 4.891 ± 0.033 |

A melt that is still settling, or boiling, shows a drift. These are successive tenths of each measured stretch, as the enthalpy and V.

| Tenth | 1230 K | 1400 K | 1580 K |
| --- | --- | --- | --- |
| 1 | 457.6, 15.22 | 520.9, 15.08 | 582.4, 15.33 |
| 2 | 447.6, 15.13 | 529.7, 15.29 | 573.7, 15.20 |
| 3 | 438.3, 14.93 | 501.8, 14.89 | 546.6, 15.27 |
| 4 | 437.1, 14.94 | 494.2, 14.84 | 575.0, 15.15 |
| 5 | 446.0, 15.01 | 487.7, 14.96 | 580.2, 14.99 |
| 6 | 432.9, 15.13 | 510.7, 15.01 | 562.5, 15.00 |
| 7 | 439.8, 15.16 | 514.9, 15.31 | 545.5, 15.16 |
| 8 | 438.7, 14.99 | 488.1, 15.32 | 523.9, 15.16 |
| 9 | 454.6, 15.12 | 482.2, 15.35 | 551.4, 14.99 |
| 10 | 448.5, 15.41 | 497.2, 15.56 | 569.5, 15.10 |

A straight line's slope is Σ (T − T̄) y / Σ (T − T̄)², with the temperatures found, and its error is from the points' errors or their scatter, whichever is larger. With y = ln V the expansion is 0.33/48726 = 7 ± 32 × 10⁻⁶/K, and with y the enthalpy the heat capacity is 18248/48726 = 0.3745 meV/K per atom, or 4.35 ± 0.59 k.

## Structure

g(r) is the density of one element's atoms at a distance r from another's, over their mean density. It was gathered in steps of 0.05 Å, and is printed in steps of 0.1 Å from the first that isn't empty.

At 1230 K:

| r (Å) | O–O | O–Co | O–Cu | O–Sr | Co–Co | Co–Cu | Co–Sr | Cu–Cu | Cu–Sr | Sr–Sr |
| --- | --- | --- | --- | --- | --- | --- | --- | --- | --- | --- |
| 1.55 | 0 | 0.02 | 0 | 0 | 0 | 0 | 0 | 0 | 0 | 0 |
| 1.65 | 0 | 0.70 | 0.39 | 0 | 0 | 0 | 0 | 0 | 0 | 0 |
| 1.75 | 0 | 4.39 | 3.30 | 0 | 0 | 0 | 0 | 0 | 0 | 0 |
| 1.85 | 0 | 7.74 | 5.54 | 0 | 0 | 0 | 0 | 0 | 0 | 0 |
| 1.95 | 0 | 7.18 | 4.02 | 0 | 0 | 0 | 0 | 0 | 0 | 0 |
| 2.05 | 0 | 4.02 | 1.92 | 0.04 | 0 | 0 | 0 | 0.01 | 0 | 0 |
| 2.15 | 0 | 1.95 | 0.87 | 0.39 | 0 | 0.01 | 0 | 0.07 | 0 | 0 |
| 2.25 | 0.01 | 0.87 | 0.52 | 1.62 | 0.05 | 0.09 | 0 | 0.47 | 0 | 0 |
| 2.35 | 0.03 | 0.44 | 0.36 | 3.30 | 0.18 | 0.32 | 0 | 1.05 | 0 | 0 |
| 2.45 | 0.12 | 0.28 | 0.32 | 4.08 | 0.37 | 0.63 | 0 | 1.68 | 0 | 0 |
| 2.55 | 0.32 | 0.18 | 0.33 | 3.78 | 0.75 | 1.06 | 0 | 2.03 | 0.03 | 0 |
| 2.65 | 0.57 | 0.15 | 0.33 | 2.90 | 1.30 | 1.39 | 0.02 | 2.15 | 0.09 | 0 |
| 2.75 | 0.93 | 0.15 | 0.38 | 2.17 | 1.49 | 1.65 | 0.10 | 2.07 | 0.24 | 0 |
| 2.85 | 1.28 | 0.17 | 0.45 | 1.48 | 1.93 | 1.82 | 0.30 | 1.92 | 0.54 | 0 |
| 2.95 | 1.50 | 0.19 | 0.50 | 1.07 | 2.15 | 1.75 | 0.75 | 1.76 | 0.93 | 0.01 |
| 3.05 | 1.63 | 0.24 | 0.59 | 0.78 | 2.04 | 1.61 | 1.47 | 1.59 | 1.38 | 0.04 |
| 3.15 | 1.64 | 0.29 | 0.67 | 0.60 | 2.10 | 1.59 | 2.08 | 1.41 | 1.77 | 0.09 |
| 3.25 | 1.62 | 0.36 | 0.74 | 0.53 | 1.95 | 1.39 | 2.63 | 1.26 | 2.04 | 0.18 |
| 3.35 | 1.54 | 0.41 | 0.79 | 0.45 | 1.86 | 1.27 | 2.86 | 1.10 | 2.20 | 0.53 |
| 3.45 | 1.60 | 0.52 | 0.90 | 0.43 | 1.79 | 1.05 | 2.75 | 0.99 | 2.25 | 0.70 |
| 3.55 | 1.72 | 0.61 | 0.95 | 0.42 | 1.26 | 0.93 | 2.64 | 0.94 | 2.09 | 1.13 |
| 3.65 | 1.75 | 0.73 | 1.03 | 0.46 | 1.09 | 0.83 | 2.31 | 0.84 | 1.85 | 1.48 |
| 3.75 | 1.53 | 0.84 | 1.08 | 0.46 | 0.86 | 0.73 | 2.14 | 0.79 | 1.70 | 1.64 |
| 3.85 | 1.21 | 0.93 | 1.10 | 0.52 | 0.64 | 0.68 | 1.95 | 0.74 | 1.52 | 1.77 |
| 3.95 | 0.98 | 1.05 | 1.17 | 0.56 | 0.45 | 0.60 | 1.80 | 0.71 | 1.35 | 1.64 |
| 4.05 | 0.85 | 1.17 | 1.21 | 0.64 | 0.37 | 0.60 | 1.46 | 0.71 | 1.25 | 1.63 |
| 4.15 | 0.80 | 1.23 | 1.22 | 0.73 | 0.41 | 0.63 | 1.21 | 0.71 | 1.06 | 1.48 |
| 4.25 | 0.76 | 1.35 | 1.26 | 0.80 | 0.44 | 0.61 | 1.03 | 0.72 | 0.95 | 1.29 |
| 4.35 | 0.77 | 1.39 | 1.24 | 0.93 | 0.40 | 0.72 | 0.90 | 0.77 | 0.87 | 1.11 |
| 4.45 | 0.77 | 1.43 | 1.21 | 0.99 | 0.50 | 0.71 | 0.77 | 0.78 | 0.80 | 1.10 |
| 4.55 | 0.76 | 1.44 | 1.18 | 1.08 | 0.56 | 0.76 | 0.69 | 0.84 | 0.72 | 0.96 |
| 4.65 | 0.79 | 1.39 | 1.15 | 1.14 | 0.64 | 0.80 | 0.63 | 0.87 | 0.67 | 0.86 |
| 4.75 | 0.81 | 1.33 | 1.09 | 1.20 | 0.65 | 0.89 | 0.52 | 0.91 | 0.70 | 0.80 |
| 4.85 | 0.85 | 1.29 | 1.05 | 1.28 | 0.68 | 0.90 | 0.55 | 0.97 | 0.68 | 0.66 |
| 4.95 | 0.86 | 1.21 | 1.01 | 1.32 | 0.81 | 1.00 | 0.57 | 1.02 | 0.72 | 0.60 |
| 5.05 | 0.88 | 1.14 | 0.96 | 1.29 | 0.88 | 1.02 | 0.57 | 1.06 | 0.72 | 0.52 |
| 5.15 | 0.90 | 1.07 | 0.94 | 1.29 | 0.93 | 1.09 | 0.57 | 1.08 | 0.81 | 0.63 |
| 5.25 | 0.90 | 0.97 | 0.89 | 1.23 | 1.07 | 1.13 | 0.62 | 1.05 | 0.87 | 0.64 |
| 5.35 | 0.93 | 0.94 | 0.90 | 1.20 | 1.20 | 1.15 | 0.66 | 1.09 | 0.91 | 0.60 |
| 5.45 | 0.95 | 0.89 | 0.91 | 1.14 | 1.25 | 1.19 | 0.76 | 1.06 | 0.97 | 0.64 |
| 5.55 | 1.00 | 0.87 | 0.90 | 1.08 | 1.19 | 1.18 | 0.79 | 1.06 | 1.06 | 0.61 |
| 5.65 | 1.04 | 0.83 | 0.91 | 1.04 | 1.34 | 1.20 | 0.88 | 1.05 | 1.11 | 0.78 |
| 5.75 | 1.04 | 0.81 | 0.91 | 1.01 | 1.26 | 1.18 | 0.94 | 1.02 | 1.15 | 0.79 |
| 5.85 | 1.07 | 0.81 | 0.91 | 0.96 | 1.24 | 1.16 | 0.99 | 1.00 | 1.16 | 0.84 |
| 5.95 | 1.08 | 0.84 | 0.94 | 0.95 | 1.30 | 1.16 | 1.06 | 0.99 | 1.18 | 0.92 |

At 1400 K:

| r (Å) | O–O | O–Co | O–Cu | O–Sr | Co–Co | Co–Cu | Co–Sr | Cu–Cu | Cu–Sr | Sr–Sr |
| --- | --- | --- | --- | --- | --- | --- | --- | --- | --- | --- |
| 1.55 | 0 | 0.04 | 0 | 0 | 0 | 0 | 0 | 0 | 0 | 0 |
| 1.65 | 0 | 1.09 | 0.46 | 0 | 0 | 0 | 0 | 0 | 0 | 0 |
| 1.75 | 0 | 4.81 | 3.06 | 0 | 0 | 0 | 0 | 0 | 0 | 0 |
| 1.85 | 0 | 7.51 | 5.10 | 0 | 0 | 0 | 0 | 0 | 0 | 0 |
| 1.95 | 0 | 6.20 | 3.98 | 0 | 0 | 0 | 0 | 0 | 0 | 0 |
| 2.05 | 0 | 3.78 | 2.18 | 0.05 | 0 | 0 | 0 | 0.02 | 0 | 0 |
| 2.15 | 0 | 1.83 | 1.11 | 0.53 | 0 | 0.03 | 0 | 0.16 | 0 | 0 |
| 2.25 | 0.01 | 0.90 | 0.66 | 1.73 | 0.04 | 0.16 | 0 | 0.55 | 0 | 0 |
| 2.35 | 0.05 | 0.48 | 0.47 | 3.14 | 0.12 | 0.43 | 0 | 1.20 | 0 | 0 |
| 2.45 | 0.13 | 0.26 | 0.41 | 3.85 | 0.32 | 0.83 | 0 | 1.77 | 0.01 | 0 |
| 2.55 | 0.34 | 0.19 | 0.38 | 3.53 | 0.64 | 1.24 | 0.02 | 1.99 | 0.04 | 0 |
| 2.65 | 0.60 | 0.18 | 0.40 | 2.76 | 0.93 | 1.51 | 0.03 | 2.13 | 0.11 | 0 |
| 2.75 | 0.90 | 0.16 | 0.43 | 2.04 | 1.11 | 1.76 | 0.16 | 2.10 | 0.30 | 0 |
| 2.85 | 1.23 | 0.17 | 0.49 | 1.49 | 1.33 | 1.77 | 0.41 | 1.87 | 0.62 | 0 |
| 2.95 | 1.43 | 0.22 | 0.55 | 1.12 | 1.35 | 1.85 | 0.91 | 1.72 | 1.01 | 0.01 |
| 3.05 | 1.56 | 0.24 | 0.59 | 0.84 | 1.60 | 1.71 | 1.63 | 1.57 | 1.40 | 0.04 |
| 3.15 | 1.62 | 0.29 | 0.66 | 0.68 | 1.52 | 1.58 | 2.08 | 1.40 | 1.68 | 0.07 |
| 3.25 | 1.62 | 0.39 | 0.76 | 0.55 | 1.49 | 1.48 | 2.43 | 1.29 | 1.93 | 0.25 |
| 3.35 | 1.62 | 0.41 | 0.83 | 0.53 | 1.36 | 1.28 | 2.87 | 1.19 | 1.95 | 0.45 |
| 3.45 | 1.60 | 0.51 | 0.88 | 0.46 | 1.30 | 1.18 | 2.70 | 1.05 | 1.88 | 0.66 |
| 3.55 | 1.71 | 0.61 | 0.95 | 0.46 | 1.03 | 1.09 | 2.51 | 0.99 | 1.84 | 1.15 |
| 3.65 | 1.70 | 0.70 | 1.00 | 0.52 | 0.88 | 0.91 | 2.30 | 0.90 | 1.70 | 1.31 |
| 3.75 | 1.47 | 0.78 | 1.04 | 0.52 | 0.80 | 0.85 | 2.27 | 0.84 | 1.55 | 1.48 |
| 3.85 | 1.22 | 0.93 | 1.08 | 0.58 | 0.62 | 0.78 | 1.94 | 0.78 | 1.39 | 1.84 |
| 3.95 | 1.03 | 1.01 | 1.14 | 0.62 | 0.49 | 0.71 | 1.77 | 0.78 | 1.22 | 1.70 |
| 4.05 | 0.89 | 1.12 | 1.17 | 0.69 | 0.40 | 0.61 | 1.47 | 0.74 | 1.12 | 1.78 |
| 4.15 | 0.84 | 1.20 | 1.19 | 0.72 | 0.43 | 0.63 | 1.29 | 0.73 | 1.00 | 1.56 |
| 4.25 | 0.78 | 1.30 | 1.23 | 0.80 | 0.41 | 0.65 | 1.13 | 0.73 | 0.93 | 1.62 |
| 4.35 | 0.73 | 1.39 | 1.23 | 0.88 | 0.37 | 0.67 | 0.86 | 0.79 | 0.89 | 1.31 |
| 4.45 | 0.77 | 1.32 | 1.21 | 0.94 | 0.46 | 0.74 | 0.81 | 0.81 | 0.80 | 1.22 |
| 4.55 | 0.76 | 1.39 | 1.18 | 1.07 | 0.52 | 0.73 | 0.67 | 0.87 | 0.73 | 1.19 |
| 4.65 | 0.76 | 1.35 | 1.15 | 1.17 | 0.68 | 0.81 | 0.62 | 0.90 | 0.71 | 1.00 |
| 4.75 | 0.83 | 1.29 | 1.10 | 1.20 | 0.66 | 0.86 | 0.58 | 0.92 | 0.68 | 0.96 |
| 4.85 | 0.81 | 1.24 | 1.06 | 1.26 | 0.79 | 0.91 | 0.50 | 0.98 | 0.69 | 0.94 |
| 4.95 | 0.84 | 1.21 | 1.00 | 1.23 | 0.82 | 0.99 | 0.58 | 1.01 | 0.70 | 0.80 |
| 5.05 | 0.87 | 1.13 | 0.98 | 1.28 | 1.03 | 1.05 | 0.53 | 1.07 | 0.76 | 0.77 |
| 5.15 | 0.87 | 1.07 | 0.98 | 1.27 | 1.05 | 1.08 | 0.56 | 1.06 | 0.81 | 0.71 |
| 5.25 | 0.92 | 1.02 | 0.93 | 1.20 | 1.09 | 1.12 | 0.67 | 1.08 | 0.89 | 0.69 |
| 5.35 | 0.92 | 0.98 | 0.93 | 1.19 | 1.22 | 1.14 | 0.68 | 1.10 | 0.88 | 0.70 |
| 5.45 | 0.97 | 0.94 | 0.91 | 1.13 | 1.21 | 1.15 | 0.76 | 1.12 | 0.96 | 0.74 |
| 5.55 | 0.99 | 0.91 | 0.90 | 1.07 | 1.19 | 1.17 | 0.81 | 1.08 | 1.03 | 0.67 |
| 5.65 | 1.02 | 0.85 | 0.90 | 1.05 | 1.20 | 1.17 | 0.87 | 1.06 | 1.05 | 0.73 |
| 5.75 | 1.05 | 0.84 | 0.91 | 1.01 | 1.23 | 1.17 | 0.94 | 1.06 | 1.12 | 0.86 |
| 5.85 | 1.06 | 0.85 | 0.91 | 0.95 | 1.26 | 1.16 | 1.01 | 1.03 | 1.12 | 0.83 |
| 5.95 | 1.11 | 0.85 | 0.93 | 0.96 | 1.29 | 1.14 | 1.08 | 1.00 | 1.16 | 0.88 |

At 1580 K:

| r (Å) | O–O | O–Co | O–Cu | O–Sr | Co–Co | Co–Cu | Co–Sr | Cu–Cu | Cu–Sr | Sr–Sr |
| --- | --- | --- | --- | --- | --- | --- | --- | --- | --- | --- |
| 1.55 | 0 | 0.05 | 0.01 | 0 | 0 | 0 | 0 | 0 | 0 | 0 |
| 1.65 | 0 | 1.26 | 0.55 | 0 | 0 | 0 | 0 | 0 | 0 | 0 |
| 1.75 | 0 | 4.72 | 3.05 | 0 | 0 | 0 | 0 | 0 | 0 | 0 |
| 1.85 | 0 | 7.08 | 4.80 | 0 | 0 | 0 | 0 | 0 | 0 | 0 |
| 1.95 | 0 | 5.86 | 3.82 | 0.01 | 0 | 0 | 0 | 0 | 0 | 0 |
| 2.05 | 0 | 3.52 | 2.21 | 0.09 | 0 | 0 | 0 | 0.03 | 0 | 0 |
| 2.15 | 0 | 1.90 | 1.27 | 0.60 | 0 | 0.06 | 0 | 0.21 | 0 | 0 |
| 2.25 | 0.02 | 0.99 | 0.75 | 1.86 | 0.05 | 0.22 | 0 | 0.64 | 0 | 0 |
| 2.35 | 0.07 | 0.56 | 0.56 | 3.11 | 0.19 | 0.50 | 0 | 1.23 | 0 | 0 |
| 2.45 | 0.17 | 0.38 | 0.46 | 3.66 | 0.45 | 0.93 | 0 | 1.78 | 0.01 | 0 |
| 2.55 | 0.36 | 0.24 | 0.44 | 3.27 | 0.68 | 1.34 | 0 | 2.01 | 0.07 | 0 |
| 2.65 | 0.68 | 0.23 | 0.45 | 2.59 | 1.09 | 1.49 | 0.06 | 1.97 | 0.17 | 0 |
| 2.75 | 0.92 | 0.23 | 0.45 | 2.02 | 1.16 | 1.73 | 0.19 | 1.96 | 0.39 | 0 |
| 2.85 | 1.19 | 0.21 | 0.51 | 1.49 | 1.43 | 1.72 | 0.50 | 1.74 | 0.71 | 0.01 |
| 2.95 | 1.43 | 0.22 | 0.55 | 1.10 | 1.48 | 1.66 | 0.92 | 1.65 | 1.11 | 0.02 |
| 3.05 | 1.53 | 0.29 | 0.62 | 0.85 | 1.65 | 1.71 | 1.45 | 1.50 | 1.55 | 0.06 |
| 3.15 | 1.59 | 0.35 | 0.70 | 0.72 | 1.55 | 1.60 | 2.11 | 1.34 | 1.73 | 0.13 |
| 3.25 | 1.58 | 0.40 | 0.76 | 0.64 | 1.55 | 1.42 | 2.37 | 1.20 | 1.98 | 0.22 |
| 3.35 | 1.56 | 0.49 | 0.80 | 0.56 | 1.40 | 1.30 | 2.51 | 1.11 | 1.99 | 0.54 |
| 3.45 | 1.62 | 0.55 | 0.90 | 0.54 | 1.24 | 1.16 | 2.54 | 1.05 | 2.01 | 0.69 |
| 3.55 | 1.70 | 0.65 | 0.92 | 0.49 | 1.08 | 1.09 | 2.42 | 0.89 | 1.84 | 0.99 |
| 3.65 | 1.65 | 0.72 | 0.98 | 0.52 | 1.03 | 0.97 | 2.26 | 0.91 | 1.75 | 1.19 |
| 3.75 | 1.46 | 0.80 | 1.02 | 0.50 | 0.85 | 0.83 | 2.02 | 0.78 | 1.61 | 1.39 |
| 3.85 | 1.22 | 0.93 | 1.05 | 0.57 | 0.66 | 0.74 | 1.74 | 0.77 | 1.38 | 1.69 |
| 3.95 | 1.04 | 1.00 | 1.12 | 0.63 | 0.58 | 0.70 | 1.68 | 0.72 | 1.29 | 1.55 |
| 4.05 | 0.91 | 1.07 | 1.16 | 0.68 | 0.52 | 0.70 | 1.45 | 0.76 | 1.16 | 1.63 |
| 4.15 | 0.86 | 1.22 | 1.19 | 0.75 | 0.45 | 0.68 | 1.25 | 0.74 | 1.08 | 1.49 |
| 4.25 | 0.79 | 1.25 | 1.20 | 0.84 | 0.43 | 0.68 | 1.12 | 0.74 | 0.96 | 1.34 |
| 4.35 | 0.78 | 1.32 | 1.21 | 0.90 | 0.45 | 0.72 | 0.99 | 0.75 | 0.89 | 1.20 |
| 4.45 | 0.76 | 1.34 | 1.19 | 0.96 | 0.53 | 0.75 | 0.79 | 0.81 | 0.83 | 1.22 |
| 4.55 | 0.75 | 1.28 | 1.17 | 1.02 | 0.57 | 0.80 | 0.79 | 0.86 | 0.77 | 1.03 |
| 4.65 | 0.79 | 1.31 | 1.14 | 1.13 | 0.59 | 0.82 | 0.67 | 0.88 | 0.75 | 0.99 |
| 4.75 | 0.81 | 1.30 | 1.10 | 1.15 | 0.64 | 0.83 | 0.56 | 0.93 | 0.75 | 0.92 |
| 4.85 | 0.81 | 1.23 | 1.06 | 1.22 | 0.71 | 0.91 | 0.61 | 0.97 | 0.72 | 0.79 |
| 4.95 | 0.84 | 1.18 | 1.01 | 1.26 | 0.81 | 0.98 | 0.60 | 1.00 | 0.77 | 0.82 |
| 5.05 | 0.88 | 1.10 | 0.99 | 1.28 | 0.85 | 1.03 | 0.62 | 1.02 | 0.78 | 0.78 |
| 5.15 | 0.88 | 1.06 | 0.98 | 1.26 | 1.00 | 1.05 | 0.60 | 1.04 | 0.79 | 0.72 |
| 5.25 | 0.92 | 1.04 | 0.94 | 1.22 | 0.97 | 1.08 | 0.68 | 1.06 | 0.88 | 0.70 |
| 5.35 | 0.92 | 0.96 | 0.95 | 1.20 | 1.10 | 1.11 | 0.72 | 1.07 | 0.92 | 0.69 |
| 5.45 | 0.98 | 0.95 | 0.92 | 1.14 | 1.20 | 1.10 | 0.77 | 1.09 | 0.97 | 0.70 |
| 5.55 | 0.98 | 0.92 | 0.90 | 1.07 | 1.15 | 1.15 | 0.85 | 1.09 | 1.04 | 0.74 |
| 5.65 | 1.01 | 0.89 | 0.92 | 1.04 | 1.21 | 1.14 | 0.92 | 1.07 | 1.02 | 0.75 |
| 5.75 | 1.07 | 0.84 | 0.92 | 1.03 | 1.25 | 1.14 | 1.01 | 1.04 | 1.06 | 0.81 |
| 5.85 | 1.06 | 0.88 | 0.93 | 1.00 | 1.21 | 1.14 | 1.05 | 1.01 | 1.13 | 0.81 |
| 5.95 | 1.08 | 0.87 | 0.94 | 0.95 | 1.22 | 1.11 | 1.10 | 1.03 | 1.12 | 0.87 |

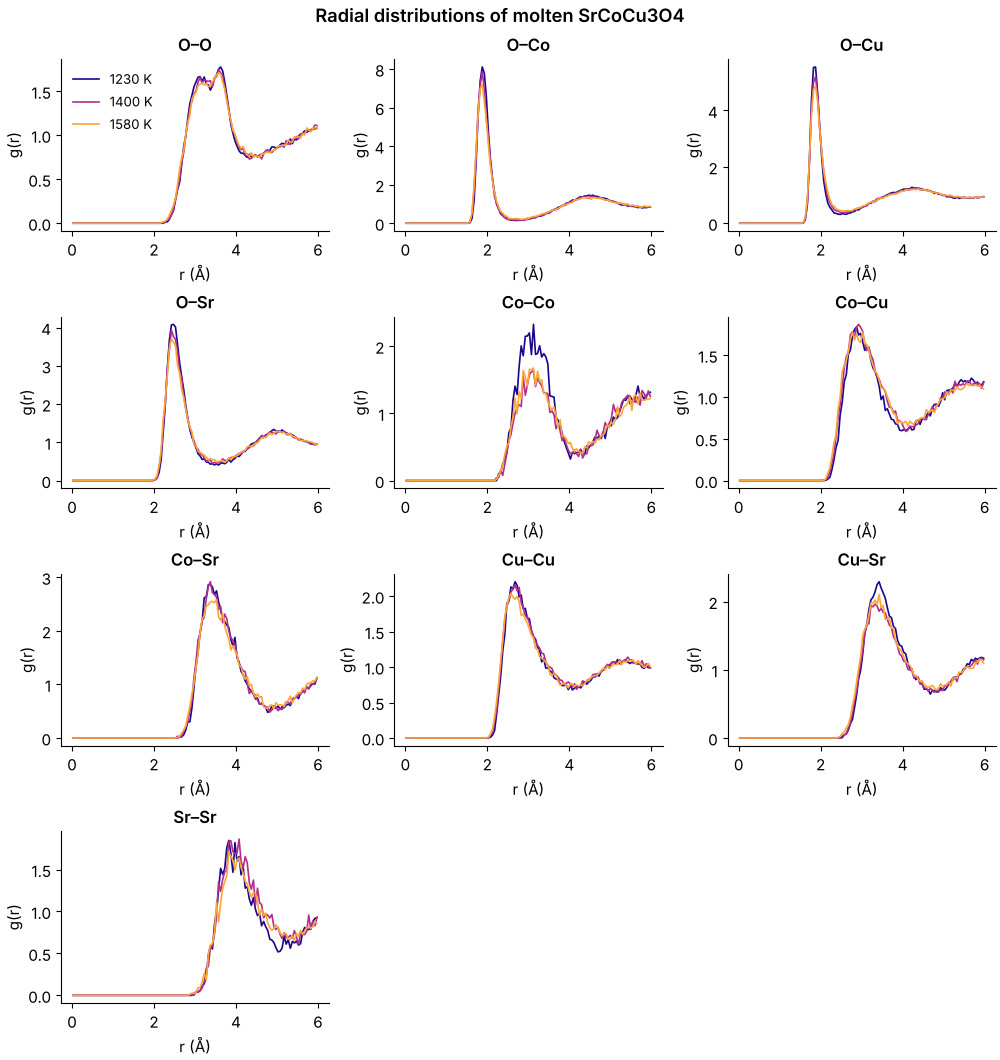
The radial distribution of each pair of elements in molten SrCoCu3O4, at 1230, 1400 and 1580 K.

The number of neighbours is the integral of 4πr²ρ g(r) out to the minimum after the first peak, on the finer steps. A peak under 0.8 doesn't count, and a pair is left out unless g(r), smoothed, then falls to under 1 and under 0.6 of the peak within the range gathered.

| T (K) | Pair | Peak (Å) | Height | Minimum (Å) | Of the second round the first | Of the first round the second |
| --- | --- | --- | --- | --- | --- | --- |
| 1230 | O–O | 3.12 | 1.7 | 4.40 | 10.29 | 10.29 |
| 1400 | O–O | 3.58 | 1.7 | 4.40 | 10.23 | 10.23 |
| 1580 | O–O | 3.58 | 1.7 | 4.55 | 11.11 | 11.11 |
| 1230 | O–Co | 1.88 | 8.1 | 2.75 | 0.98 | 3.93 |
| 1400 | O–Co | 1.88 | 7.8 | 2.80 | 0.96 | 3.83 |
| 1580 | O–Co | 1.88 | 7.2 | 2.85 | 0.96 | 3.85 |
| 1230 | O–Cu | 1.88 | 5.5 | 2.50 | 1.77 | 2.37 |
| 1400 | O–Cu | 1.88 | 5.2 | 2.60 | 1.89 | 2.52 |
| 1580 | O–Cu | 1.88 | 4.9 | 2.60 | 1.92 | 2.56 |
| 1230 | O–Sr | 2.48 | 4.1 | 3.50 | 1.52 | 6.08 |
| 1400 | O–Sr | 2.43 | 3.9 | 3.55 | 1.53 | 6.12 |
| 1580 | O–Sr | 2.43 | 3.7 | 3.65 | 1.59 | 6.36 |
| 1230 | Co–Co | 3.12 | 2.3 | 4.05 | 2.10 | 2.10 |
| 1400 | Co–Co | 3.12 | 1.6 | 4.35 | 1.82 | 1.82 |
| 1580 | Co–Co | 3.12 | 1.7 | 4.30 | 1.93 | 1.93 |
| 1230 | Co–Cu | 2.88 | 1.8 | 4.05 | 5.40 | 1.80 |
| 1400 | Co–Cu | 2.93 | 1.9 | 4.15 | 6.13 | 2.04 |
| 1580 | Co–Cu | 2.78 | 1.8 | 4.15 | 6.17 | 2.06 |
| 1230 | Co–Sr | 3.38 | 2.9 | 4.80 | 3.91 | 3.91 |
| 1400 | Co–Sr | 3.38 | 2.9 | 4.85 | 4.00 | 4.00 |
| 1580 | Co–Sr | 3.53 | 2.6 | 4.80 | 3.84 | 3.84 |
| 1230 | Cu–Cu | 2.68 | 2.2 | 4.10 | 6.31 | 6.31 |
| 1400 | Cu–Cu | 2.68 | 2.2 | 4.20 | 6.83 | 6.83 |
| 1580 | Cu–Cu | 2.58 | 2.0 | 4.00 | 5.92 | 5.92 |
| 1230 | Cu–Sr | 3.43 | 2.3 | 4.70 | 3.28 | 9.83 |
| 1400 | Cu–Sr | 3.33 | 2.0 | 4.85 | 3.30 | 9.89 |
| 1580 | Cu–Sr | 3.43 | 2.1 | 4.85 | 3.45 | 10.35 |
| 1230 | Sr–Sr | 3.83 | 1.8 | 5.05 | 3.13 | 3.13 |
| 1400 | Sr–Sr | 3.88 | 1.8 | 5.55 | 4.38 | 4.38 |
| 1580 | Sr–Sr | 3.83 | 1.7 | 5.35 | 3.78 | 3.78 |

## Diffusion

The mean squared displacement of O, in Å²:

| Time (ps) | 1230 K | 1400 K | 1580 K |
| --- | --- | --- | --- |
| 0.1 | 0.31 | 0.39 | 0.46 |
| 0.2 | 0.51 | 0.63 | 0.77 |
| 0.3 | 0.65 | 0.82 | 1.03 |
| 0.4 | 0.74 | 0.97 | 1.24 |
| 0.7 | 0.92 | 1.29 | 1.79 |
| 1.2 | 1.17 | 1.76 | 2.67 |
| 1.9 | 1.52 | 2.41 | 3.85 |
| 3.1 | 2.08 | 3.48 | 5.85 |
| 5.0 | 2.95 | 5.14 | 8.95 |
| 7.5 | 4.09 | 7.21 | 12.85 |
| 10.0 | 5.15 | 9.31 | 16.84 |
| 12.5 | 6.33 | 11.51 | 20.92 |
| 15.0 | 7.25 | 13.52 | 25.08 |
| 17.5 | 8.33 | 15.69 | 28.98 |
| 20.0 | 9.26 | 17.82 | 33.07 |

The mean squared displacement of Co, in Å²:

| Time (ps) | 1230 K | 1400 K | 1580 K |
| --- | --- | --- | --- |
| 0.1 | 0.24 | 0.28 | 0.32 |
| 0.2 | 0.38 | 0.47 | 0.57 |
| 0.3 | 0.48 | 0.61 | 0.76 |
| 0.4 | 0.55 | 0.72 | 0.92 |
| 0.7 | 0.68 | 0.95 | 1.34 |
| 1.2 | 0.87 | 1.28 | 2.00 |
| 1.9 | 1.13 | 1.76 | 2.94 |
| 3.1 | 1.55 | 2.56 | 4.58 |
| 5.0 | 2.22 | 3.87 | 6.97 |
| 7.5 | 3.10 | 5.47 | 9.94 |
| 10.0 | 3.86 | 7.16 | 12.73 |
| 12.5 | 4.68 | 8.74 | 15.57 |
| 15.0 | 5.49 | 10.57 | 18.84 |
| 17.5 | 6.28 | 12.14 | 22.31 |
| 20.0 | 7.11 | 13.67 | 25.50 |

The mean squared displacement of Cu, in Å²:

| Time (ps) | 1230 K | 1400 K | 1580 K |
| --- | --- | --- | --- |
| 0.1 | 0.29 | 0.34 | 0.39 |
| 0.2 | 0.57 | 0.71 | 0.82 |
| 0.3 | 0.71 | 0.92 | 1.11 |
| 0.4 | 0.81 | 1.10 | 1.36 |
| 0.7 | 1.04 | 1.52 | 2.03 |
| 1.2 | 1.37 | 2.15 | 3.09 |
| 1.9 | 1.84 | 3.03 | 4.55 |
| 3.1 | 2.62 | 4.49 | 7.10 |
| 5.0 | 3.88 | 6.78 | 11.02 |
| 7.5 | 5.45 | 9.88 | 16.23 |
| 10.0 | 7.12 | 13.11 | 21.32 |
| 12.5 | 8.73 | 16.48 | 26.51 |
| 15.0 | 10.36 | 19.91 | 32.03 |
| 17.5 | 11.93 | 23.19 | 37.54 |
| 20.0 | 13.57 | 26.18 | 43.77 |

The mean squared displacement of Sr, in Å²:

| Time (ps) | 1230 K | 1400 K | 1580 K |
| --- | --- | --- | --- |
| 0.1 | 0.22 | 0.26 | 0.30 |
| 0.2 | 0.42 | 0.51 | 0.59 |
| 0.3 | 0.52 | 0.66 | 0.79 |
| 0.4 | 0.61 | 0.78 | 0.97 |
| 0.7 | 0.74 | 1.02 | 1.39 |
| 1.2 | 0.92 | 1.37 | 2.06 |
| 1.9 | 1.17 | 1.87 | 2.95 |
| 3.1 | 1.62 | 2.73 | 4.53 |
| 5.0 | 2.29 | 3.93 | 6.85 |
| 7.5 | 3.07 | 5.37 | 9.72 |
| 10.0 | 3.90 | 6.81 | 12.68 |
| 12.5 | 4.76 | 8.26 | 15.78 |
| 15.0 | 5.47 | 9.76 | 18.80 |
| 17.5 | 6.45 | 10.94 | 21.95 |
| 20.0 | 7.11 | 12.59 | 26.13 |

D is a sixth of the slope between a tenth and four tenths of the run, with an error from resampling the atoms. The table has it in 10⁻⁵ cm²/s, which is a tenth of an Å²/ps.

| Element | 1230 K | 1400 K | 1580 K |
| --- | --- | --- | --- |
| O | 0.70 ± 0.05 | 1.41 ± 0.10 | 2.69 ± 0.17 |
| Co | 0.54 ± 0.05 | 1.10 ± 0.13 | 2.06 ± 0.24 |
| Cu | 1.08 ± 0.08 | 2.18 ± 0.16 | 3.61 ± 0.23 |
| Sr | 0.54 ± 0.11 | 0.95 ± 0.13 | 2.11 ± 0.23 |

## Ionic conductivity

If the ions moved independently with their nominal charges, σ would be Σ N q² D / (V kT), which is 16.02 S/cm when q is in e, D in Å²/ps, V in Å³ and kT in eV. At 1230 K that is 16.02 × (128 × 2² × 0.0703 + 32 × 3² × 0.0539 + 96 × 1² × 0.1077 + 32 × 2² × 0.0543)/(4350 × 0.1060) = 2.39 S/cm. Ions that are bound in a complex move together and carry less. So the second value uses the growth of the squared total dipole, Σ q r, between 1 and 3 ps, in the place of 6 t Σ N q² D. Its error is from five blocks.

| T (K) | Independent (S/cm) | Dipole's growth over 6 t V (e²/Å ps) | Together (S/cm) |
| --- | --- | --- | --- |
| 1230 | 2.39 ± 0.11 | 9.48e-3 ± 1.39e-3 | 1.43 ± 0.21 |
| 1400 | 4.17 ± 0.20 | 2.47e-2 ± 7.08e-3 | 3.29 ± 0.94 |
| 1580 | 6.98 ± 0.32 | 4.76e-2 ± 8.77e-3 | 5.61 ± 1.03 |

## Viscosity

The viscosity is V/kT times the integral of a shear stress's correlation with itself. Five independent shear stresses were followed, each in two halves of the run, and the error is the standard error of those ten. The table has the integral in mPa s against its upper limit.

| Limit (ps) | 1230 K | 1400 K | 1580 K |
| --- | --- | --- | --- |
| 0.2 | 2.83 ± 0.30 | 2.69 ± 0.29 | 2.58 ± 0.11 |
| 0.4 | 4.41 ± 0.61 | 4.03 ± 0.53 | 3.43 ± 0.18 |
| 0.6 | 5.77 ± 0.86 | 4.98 ± 0.73 | 3.95 ± 0.24 |
| 0.8 | 6.76 ± 1.10 | 5.62 ± 0.89 | 4.19 ± 0.28 |
| 1.0 | 7.59 ± 1.34 | 6.15 ± 1.09 | 4.05 ± 0.34 |
| 1.2 | 8.22 ± 1.57 | 6.57 ± 1.31 | 3.98 ± 0.40 |
| 1.4 | 8.76 ± 1.76 | 7.03 ± 1.53 | 3.87 ± 0.47 |
| 1.6 | 9.17 ± 1.98 | 7.31 ± 1.72 | 3.91 ± 0.52 |
| 1.8 | 9.52 ± 2.22 | 7.55 ± 1.84 | 4.07 ± 0.56 |
| 2.0 | 9.88 ± 2.47 | 7.75 ± 1.96 | 4.29 ± 0.61 |
| 2.2 | 10.21 ± 2.70 | 8.01 ± 2.08 | 4.41 ± 0.64 |
| 2.4 | 10.61 ± 2.91 | 8.26 ± 2.22 | 4.49 ± 0.65 |
| 2.6 | 10.93 ± 3.13 | 8.55 ± 2.39 | 4.52 ± 0.72 |
| 2.8 | 11.08 ± 3.34 | 8.72 ± 2.51 | 4.45 ± 0.77 |
| 3.0 | 11.28 ± 3.52 | 8.78 ± 2.59 | 4.47 ± 0.77 |
| 3.2 | 11.37 ± 3.69 | 8.78 ± 2.69 | 4.45 ± 0.81 |
| 3.4 | 11.56 ± 3.86 | 8.78 ± 2.73 | 4.31 ± 0.84 |
| 3.6 | 11.76 ± 4.05 | 8.69 ± 2.77 | 4.16 ± 0.87 |
| 3.8 | 11.96 ± 4.26 | 8.56 ± 2.84 | 3.97 ± 0.90 |
| 4.0 | 12.13 ± 4.47 | 8.43 ± 2.86 | 3.69 ± 0.96 |

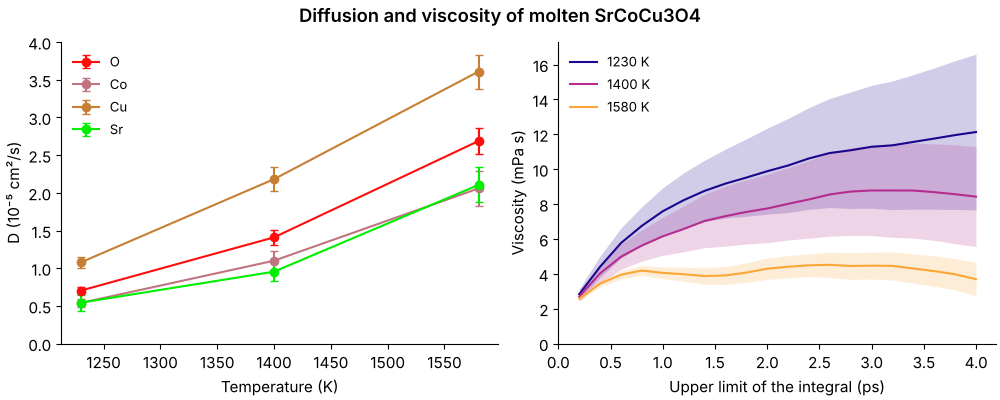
Each element's diffusion coefficient in molten SrCoCu3O4 against temperature (left), and the Green–Kubo integral of its shear stress with its standard error (right). Its noise grows with the limit, so a viscosity is read from the first stretch that rises by under 15%, if there is one, and leaves out any later drift.

Noise grows with the limit, so the value taken is the mean over the first stretch, from 0.6, 1, 1.4 or 2 ps to twice that, in which the integral rises by under 15%. Half that stretch's change is added to its error in quadrature. Failing such a stretch the last is used, and gives only a lower limit if the rise is larger than the error. At 1230 K it is 11.16 ± 3.67 mPa s, from 2 to 4 ps. At 1400 K it is 8.48 ± 2.54 mPa s, from 2 to 4 ps. At 1580 K it is 4.04 ± 0.31 mPa s, from 0.6 to 1.2 ps.
